# Inelastic neutron scattering: AlAsXeO5, polymorph S16

The nominal charges in AlAsXeO5 are Al +3, As +5, Xe +2 and O -2.

The phonons here are calculated in the learned interatomic potential that was used for the structure search.

A neutron that creates a phonon loses that phonon's energy, so the scattering at each momentum transfer Q maps the spectrum. For one mode of angular frequency ω and eigenvector e, the strength is |Σ b·exp(−Q·U·Q/2)·(Q·e)/√m|²·(n + 1)·ħ/(2ω). Σ runs over the primitive cell's N atoms, b is the natural element's coherent scattering length in pymatgen's table, U the atom's mean square displacement, m its mass and n the mode's occupation. The dynamical matrix is taken at Q with the atoms' positions in its phases, so e already holds the phase factor through which the atoms interfere. S(Q, E) is the sum of the strengths in an energy bin, averaged over the directions of Q, and divided by N and by the bin's width. Modes under 0.1 THz are left out.

## Polymorph S16

The phonons are the learned potential's, from a supercell of 2176 atoms. In each of 40 shells of Q, 0.25 1/Å thick, 100 vectors were drawn at random. The table gives S(Q, E) in thousandths of fm² per meV and atom, averaged over ranges of Q in 1/Å. Empty rows are skipped. Below the optical modes the scattering comes from few of the vectors, and is the least sure. Warming fills the low modes, but its thermal factor also weakens every one-phonon line, so the warm spectrum can lie under the cold one at high energies.

| Energy (meV) | 20 K, Q 0 to 2 | 20 K, Q 2 to 4 | 20 K, Q 4 to 6 | 20 K, Q 6 to 8 | 20 K, Q 8 to 10 | 300 K, Q 2 to 10 |
| --- | --- | --- | --- | --- | --- | --- |
| 0.0 to 2.6 | 12.0 | 53.2 | 126.6 | 186.2 | 254.9 | 229.5 |
| 2.6 to 5.2 | 7.0 | 50.9 | 123.7 | 183.6 | 255.2 | 209.4 |
| 5.2 to 7.8 | 2.1 | 17.1 | 60.3 | 83.5 | 119.5 | 156.8 |
| 7.8 to 10.3 | 7.1 | 31.3 | 129.5 | 225.7 | 245.0 | 180.8 |
| 10.3 to 12.9 | 4.7 | 38.0 | 96.1 | 154.2 | 241.7 | 161.6 |
| 12.9 to 15.5 | 11.3 | 84.1 | 212.9 | 326.9 | 426.2 | 209.0 |
| 15.5 to 18.1 | 6.7 | 41.5 | 112.5 | 188.4 | 247.0 | 154.5 |
| 18.1 to 20.7 | 1.9 | 15.7 | 48.3 | 84.7 | 114.0 | 63.4 |
| 20.7 to 23.3 | 0.7 | 5.8 | 18.4 | 28.8 | 40.1 | 21.6 |
| 23.3 to 25.9 | 1.1 | 11.5 | 30.5 | 50.6 | 73.0 | 34.3 |
| 25.9 to 28.4 | 1.1 | 8.8 | 26.1 | 39.6 | 56.9 | 25.5 |
| 28.4 to 31.0 | 1.3 | 6.4 | 20.7 | 32.8 | 50.4 | 20.6 |
| 31.0 to 33.6 | 0.1 | 0.4 | 1.3 | 2.7 | 2.6 | 1.3 |
| 33.6 to 36.2 | 0.6 | 4.0 | 13.7 | 20.0 | 29.3 | 11.2 |
| 36.2 to 38.8 | 1.1 | 7.5 | 22.3 | 33.3 | 48.0 | 18.6 |
| 38.8 to 41.4 | 1.7 | 12.7 | 34.5 | 53.6 | 87.5 | 30.8 |
| 41.4 to 44.0 | 2.0 | 11.8 | 30.3 | 55.0 | 83.8 | 28.8 |
| 44.0 to 46.6 | 1.5 | 7.6 | 19.3 | 36.3 | 53.8 | 18.3 |
| 46.6 to 49.1 | 1.5 | 6.6 | 15.3 | 24.6 | 36.9 | 12.9 |
| 49.1 to 51.7 | 0.6 | 2.7 | 6.3 | 11.5 | 16.0 | 5.5 |
| 51.7 to 54.3 | 0.1 | 0.7 | 1.7 | 2.3 | 5.3 | 1.6 |
| 54.3 to 56.9 | 0.3 | 2.0 | 5.9 | 9.4 | 15.3 | 5.2 |
| 56.9 to 59.5 | 0.0 | 0.0 | 0.0 | 0.2 | 0.1 | 0.0 |
| 64.7 to 67.2 | 0.4 | 2.5 | 5.7 | 10.5 | 17.6 | 5.3 |
| 67.2 to 69.8 | 0.1 | 0.6 | 1.6 | 2.9 | 4.6 | 1.5 |
| 69.8 to 72.4 | 0.1 | 1.1 | 2.6 | 5.0 | 7.2 | 2.4 |
| 72.4 to 75.0 | 0.4 | 2.4 | 5.7 | 11.6 | 13.9 | 5.1 |
| 75.0 to 77.6 | 0.8 | 6.2 | 12.6 | 25.6 | 36.8 | 12.3 |
| 77.6 to 80.2 | 0.1 | 0.7 | 1.5 | 2.8 | 3.6 | 1.3 |
| 80.2 to 82.8 | 0.0 | 0.1 | 0.1 | 0.5 | 0.4 | 0.2 |
| 119.0 to 121.6 | 0.3 | 5.9 | 12.5 | 24.8 | 35.0 | 11.8 |
| 121.6 to 124.1 | 0.3 | 2.2 | 5.1 | 9.7 | 13.9 | 4.6 |
| 124.1 to 126.7 | 0.3 | 2.5 | 5.7 | 12.3 | 15.6 | 5.1 |
| 126.7 to 129.3 | 0.0 | 0.2 | 0.7 | 0.8 | 1.7 | 0.5 |
| 129.3 to 131.9 | 0.8 | 3.3 | 7.4 | 13.9 | 20.2 | 6.8 |
| 131.9 to 134.5 | 0.9 | 3.1 | 7.1 | 14.3 | 19.5 | 6.5 |
| 134.5 to 137.1 | 0.4 | 1.8 | 3.5 | 8.0 | 11.2 | 3.4 |
| 137.1 to 139.7 | 0.1 | 0.6 | 1.3 | 2.7 | 3.6 | 1.1 |
| 139.7 to 142.2 | 0.0 | 0.1 | 0.1 | 0.5 | 0.4 | 0.1 |
| 194.0 to 196.6 | 0.2 | 2.5 | 3.3 | 4.9 | 8.9 | 1.1 |

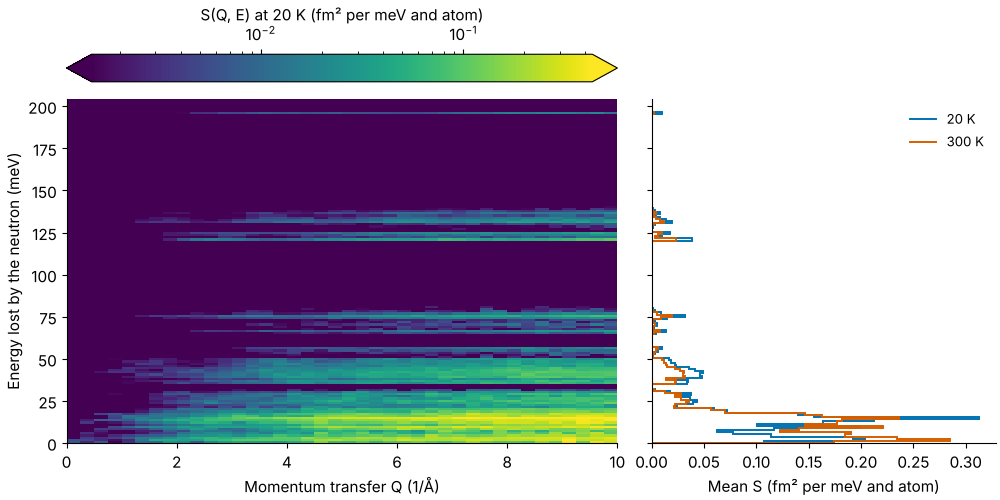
The coherent one-phonon scattering by a powder of S16 at 20 K (left, on a logarithmic scale), and its mean over Q from 2 to 10 1/Å at two temperatures (right). The speckle comes from sampling 100 vectors in each shell of Q.

These are the peaks of the mean spectrum at 20 K. A peak is a bin, 1.29 meV wide, that stands over three combined standard errors above the dip between it and any higher one. The search starts after the first bin that lies wholly above 0.1 THz, and at most the ten highest are listed.

| Energy (meV) | THz | S (fm² per meV and atom) | Standard error of S over ten batches of directions |
| --- | --- | --- | --- |
| 9.7 | 2.35 | 0.1991 | ±0.0083 |
| 14.9 | 3.60 | 0.3130 | ±0.0065 |
| 25.2 | 6.10 | 0.0433 | ±0.0022 |
| 29.1 | 7.04 | 0.0377 | ±0.0015 |
| 36.9 | 8.91 | 0.0352 | ±0.0014 |
| 42.0 | 10.16 | 0.0489 | ±0.0011 |
| 75.7 | 18.29 | 0.0316 | ±0.0007 |
| 120.9 | 29.24 | 0.0390 | ±0.0012 |
| 124.8 | 30.17 | 0.0178 | ±0.0005 |
| 131.3 | 31.74 | 0.0193 | ±0.0005 |

## Limits

As a test, six supercells were drawn from the harmonic phonons' own distribution of displacements, with zero-point motion. This is the rms force that the harmonic constants miss in them, as a share of the whole, at the first of 100, 300 and 600 K where it passes 40%. The test's supercell is smaller than the phonons', and has harmonic constants of its own. A large share need not shift an element's mean frequency much.

| T (K) | All atoms of S16 | O | Al | As | Xe |
| --- | --- | --- | --- | --- | --- |
| 100 | 33% | 38% | 20% | 17% | 43% |
| 300 | 52% | 60% | 24% | 21% | 75% |

The bars cover the sampling alone. Incoherent scattering, absorption, scattering by several phonons and the modes' widths are left out, as is which Q and E an instrument can reach. With the force constants interpolated between the supercell's own wave vectors, S16 has imaginary modes down to 0.23i THz, which are left out of any sum that meets them. At q = (0, 0, 1/2) in the conventional cell's reciprocal axes, interpolation gives 0.23i THz, and a supercell that holds that wave vector gives 0.19 THz. So that mode is an artefact of the interpolation. In S16 52% of the rms force at 300 K isn't harmonic, so its values at that temperature and above are rough. For Xe in S16 43% of the rms force isn't harmonic at 100 K, so that element's motion is rough from there. No separate long-range electric term is added to the phonons, so the splitting of longitudinal from transverse optical modes is missing at Γ and rough near it. The potential has no spins, and magnetic scattering is left out.
